# The statistical mechanics of CaSm5Po4P3

The nominal charges in CaSm5Po4P3 are Ca +2, Sm +3, Po -2 and P -3. This works out the orderings within each of its polymorphs, which polymorph is lowest at each temperature, and whether it would split into other compounds. These energies come from the open learned potential PET-MAD (pet-mad-s v1.6.0), an open potential that learned r²SCAN, not from DFT, and are for static structures at zero pressure. Heights are in meV per atom above the lowest state that the search found. A structure is given by its space group, its conventional cell in Å and degrees, and one atom of each site, with its Wyckoff position and fractional coordinates. Wave vectors and meshes refer to the primitive cell that was calculated, which isn't always the one printed. An atom's neighbours are those within 1.2 times the distance of its nearest, with each distance scaled by the two atoms' covalent radii, and any within the sum of those radii.

## Exchanges

The energy in eV to exchange two atoms and relax, from the cheapest to the dearest exchange tried:
In S1, in a cell of 52 atoms: P with Po, 0.13 to 1.29; Ca with Sm, 0.49 to 1.23.
In S8, in a cell of 52 atoms: P with Po, 0.13 to 1.64; Ca with Sm, 0.31 to 1.26.
In S12, in a cell of 52 atoms: P with Po, 0.33 to 1.52; Ca with Sm, 0.42 to 1.77.

## Framework F1

Framework F1 was taken from state S1. In its cell of 52 atoms, P and Po share sites and Ca and Sm share sites, which gives 323261568630 arrangements. With the shared sites taken as alike it has space group Pm, and 4 symmetry operations map the cell on itself. 963 distinct ones were relaxed. A lattice cluster expansion proposed most of them, by importance sampling, but every energy is the potential's own. In 137 the atoms left the framework as they relaxed.

At 300 K, kT = 0.02585 eV. For F1, the 10 largest terms g exp(−ΔE/kT), with ΔE in eV for the cell of 52 atoms above its lowest ordering, and g the number of arrangements that an ordering stands for:
1 × exp(−0.0000/0.02585) = 1
2 × exp(−0.1568/0.02585) = 0.004638
3.106 × exp(−0.1815/0.02585) = 0.002777
4 × exp(−0.1926/0.02585) = 0.002325
2 × exp(−0.2082/0.02585) = 0.000637
4.818 × exp(−0.2392/0.02585) = 0.0004618
2 × exp(−0.2547/0.02585) = 0.0001051
4 × exp(−0.3059/0.02585) = 2.909e-05
4 × exp(−0.3273/0.02585) = 1.268e-05
2 × exp(−0.3163/0.02585) = 9.709e-06
The other 953 orderings add 2.835e-05.
Z = 1.011, so F = −kT ln Z = -0.0003 eV for the cell, or -0.01 meV/atom. The mean ΔE is 0.0020 eV, so S = ln Z + ⟨ΔE⟩/kT = 0.011 + 0.076 = 0.087 k for the cell, against ln 323261568630 = 26.502 k for a random arrangement.

At 900 K, kT = 0.07756 eV. For F1, the 10 largest terms g exp(−ΔE/kT), with ΔE in eV for the cell of 52 atoms above its lowest ordering, and g the number of arrangements that an ordering stands for:
1 × exp(−0.0000/0.07756) = 1
4 × exp(−0.1926/0.07756) = 0.3338
3.106 × exp(−0.1815/0.07756) = 0.2992
2 × exp(−0.1568/0.07756) = 0.2647
4.818 × exp(−0.2392/0.07756) = 0.2205
2 × exp(−0.2082/0.07756) = 0.1366
597.2 × exp(−0.6618/0.07756) = 0.1175
4 × exp(−0.3059/0.07756) = 0.0775
2 × exp(−0.2547/0.07756) = 0.0749
11.95 × exp(−0.3977/0.07756) = 0.07081
The other 953 orderings add 0.5679.
Z = 3.164, so F = −kT ln Z = -0.0893 eV for the cell, or -1.72 meV/atom. The mean ΔE is 0.2150 eV, so S = ln Z + ⟨ΔE⟩/kT = 1.152 + 2.773 = 3.924 k for the cell, against ln 323261568630 = 26.502 k for a random arrangement.

For F1 against temperature: the mean energy and the free energy of the arrangements (meV/atom above the lowest state, without vibrations), their entropy and heat capacity (k per atom), the lowest ordering's share, and the Warren–Cowley parameters of nearest shared sites (P-Ca, P-Sm, Ca-Po, Sm-Po), which are negative where unlike neighbours are commoner than by chance. Where the atoms' sizes differ much, that shell can miss the longer bonds, and since the parameters are normalised by the overall composition they can then pass their usual bounds. An ordering's symmetry copies count as arrangements here. A random arrangement's entropy is 0.510 k per atom.
100 K: E +2.9, F +2.9, S 0.000, C 0.000, lowest 100%, α -1.47 0.01 1.00 0.01
200 K: E +2.9, F +2.9, S 0.000, C 0.001, lowest 100%, α -1.47 0.01 1.00 0.01
300 K: E +3.0, F +2.9, S 0.002, C 0.010, lowest 99%, α -1.47 0.01 1.00 0.01
450 K: E +3.3, F +2.8, S 0.012, C 0.048, lowest 89%, α -1.44 0.01 0.97 0.02; 3.5% rests on samples worth 2 independent ones
600 K: E +4.2, F +2.6, S 0.031, C 0.081, lowest 70%, α -1.37 -0.01 0.92 0.03; 11% rests on samples worth 2 independent ones
750 K: E +5.4, F +2.0, S 0.052, C 0.109, lowest 49%, α -1.28 -0.03 0.86 0.04; 19% rests on samples worth 3 independent ones
900 K: E +7.1, F +1.2, S 0.075, C 0.152, lowest 32%, α -1.19 -0.04 0.79 0.05; 30% rests on samples worth 6 independent ones
1050 K: E +9.3, F +0.1, S 0.102, C 0.198, lowest 19%, α -1.09 -0.06 0.71 0.07; 43% rests on samples worth 10 independent ones
1200 K: E +12.1, F -1.4, S 0.131, C 0.221, lowest 11%, α -0.99 -0.08 0.64 0.08; 57% rests on samples worth 13 independent ones
1500 K: E +17.8, F -5.5, S 0.180, C 0.221, lowest 3.4%, α -0.82 -0.11 0.53 0.10; 79% rests on samples worth 17 independent ones
1800 K: E +23.8, F -10.7, S 0.223, C 0.254, lowest 1.0%, α -0.69 -0.13 0.44 0.11; 91% rests on samples worth 22 independent ones

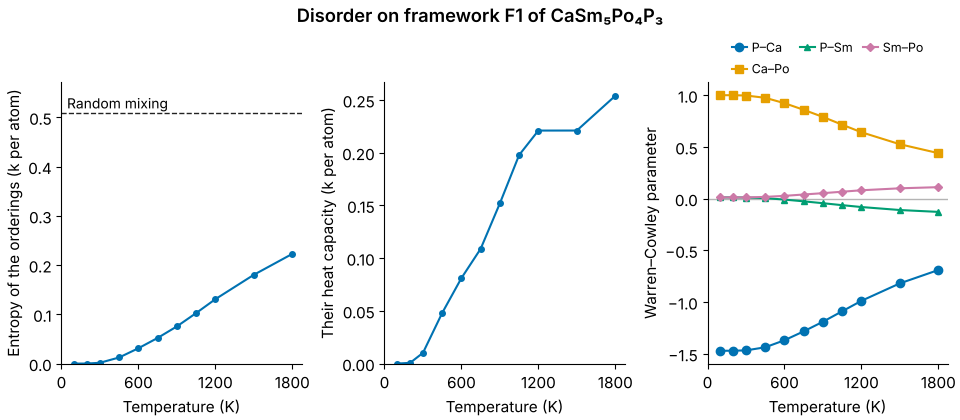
The orderings of framework F1 in equilibrium, without vibrations. Their entropy is 0.002 k per atom at 300 K and 0.075 at 900 K, against 0.510 for random mixing. A negative Warren–Cowley parameter means that unlike neighbours are commoner than by chance.

The lowest ordering of F1:
P1; a 4.114, b 7.308, c 24.441, α 81.7, β 90.0, γ 89.9
Ca 0.001 0.371 0.068
Ca 0.501 0.879 0.067
Sm 0.000 0.954 0.485
Sm 0.499 0.692 0.770
Sm 0.001 0.769 0.935
Sm 0.499 0.487 0.197
Sm 0.499 0.743 0.668
Sm 0.000 0.507 0.376
Sm 0.999 0.190 0.770
Sm 0.501 0.277 0.935
Sm 0.002 0.966 0.200
Sm 0.001 0.238 0.666
Po 0.500 0.982 0.855
Po 0.001 0.277 0.273
Po 0.500 0.673 0.453
Po 0.500 0.099 0.576
Po 0.000 0.482 0.854
Po 0.501 0.750 0.287
Po 0.500 0.195 0.408
Po 0.999 0.617 0.588
P 0.500 0.167 0.144
P 0.500 0.576 0.992
P 0.999 0.888 0.719
P 0.999 0.676 0.140
P 0.000 0.079 0.990
P 0.499 0.385 0.718
Ca has 6 P at 2.97–3.07 Å; Sm has 6 or 7 Po/P at 2.68–3.32 Å.
Volume 27.97 Å³/atom. Energy +2.9 meV/atom.

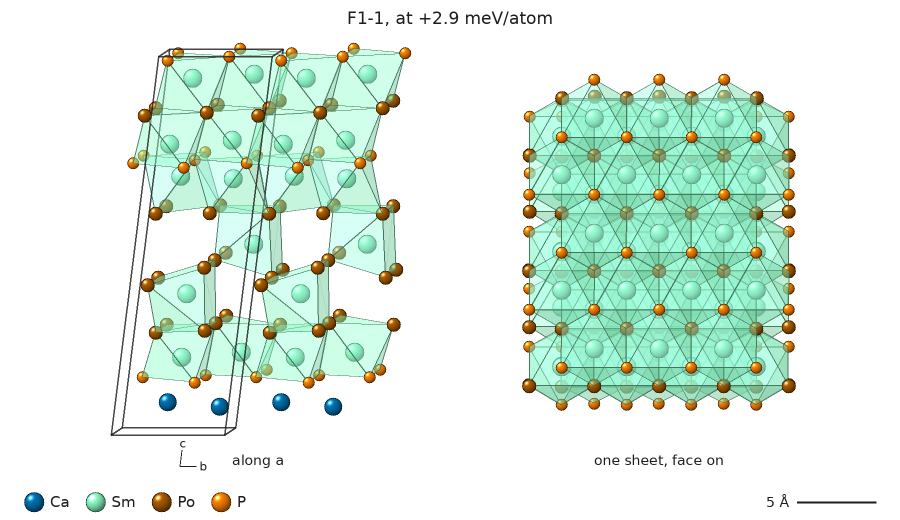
F1-1, at +2.9 meV/atom, seen along a (left) and as one sheet, face on (right), with its conventional cell outlined. Polyhedra are drawn round Sm, and the bonds of Ca are left out.

The special quasirandom structure of F1, relaxed:
P1; a 8.299, b 8.356, c 24.485, α 83.8, β 89.4, γ 61.0
Ca 0.002 0.985 0.235
Ca 0.300 0.397 0.073
Ca 0.918 0.669 0.780
Ca 0.107 0.293 0.908
Sm 0.812 0.349 0.069
Sm 0.983 0.992 0.476
Sm 0.438 0.665 0.762
Sm 0.111 0.754 0.904
Sm 0.506 0.494 0.222
Sm 0.404 0.713 0.660
Sm 0.266 0.874 0.074
Sm 0.190 0.531 0.392
Sm 0.918 0.179 0.763
Sm 0.595 0.302 0.900
Sm 0.923 0.207 0.663
Sm 0.571 0.928 0.489
Sm 0.637 0.760 0.905
Sm 0.967 0.497 0.220
Sm 0.936 0.708 0.647
Sm 0.840 0.873 0.076
Sm 0.750 0.539 0.398
Sm 0.434 0.179 0.772
Sm 0.503 0.952 0.229
Sm 0.388 0.237 0.647
Po 0.651 0.169 0.152
Po 0.273 0.966 0.841
Po 0.457 0.587 0.988
Po 0.371 0.712 0.461
Po 0.729 0.080 0.576
Po 0.951 0.073 0.983
Po 0.358 0.757 0.310
Po 0.612 0.247 0.418
Po 0.730 0.576 0.578
Po 0.153 0.178 0.148
Po 0.953 0.581 0.994
Po 0.330 0.292 0.287
Po 0.225 0.064 0.573
Po 0.640 0.688 0.134
Po 0.465 0.070 0.992
Po 0.843 0.777 0.307
P 0.817 0.333 0.275
P 0.585 0.875 0.708
P 0.145 0.685 0.146
P 0.759 0.470 0.844
P 0.586 0.355 0.710
P 0.766 0.980 0.847
P 0.895 0.733 0.448
P 0.080 0.856 0.715
P 0.276 0.472 0.843
P 0.090 0.261 0.422
P 0.087 0.367 0.714
P 0.241 0.576 0.597
Ca has 6 Po/P at 2.83–3.27 Å; Sm has 5 to 7 Po/P at 2.54–3.48 Å (uncounted ones from 3.07).
Volume 28.36 Å³/atom. Energy +122.3 meV/atom.

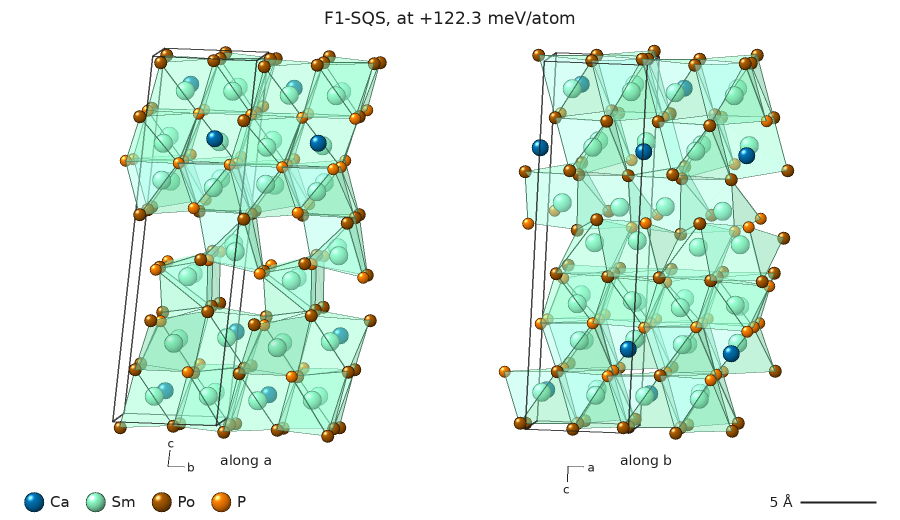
F1-SQS, at +122.3 meV/atom, seen along a (left) and along b (right), with its conventional cell outlined. Polyhedra are drawn round Sm, and the bonds of Ca are left out.

## Framework F2

Framework F2 was taken from state S8. In its cell of 52 atoms, P and Po share sites and Ca and Sm share sites, which gives 323261568630 arrangements. With the shared sites taken as alike it has space group Cm, and 2 symmetry operations map the cell on itself. 416 distinct ones were relaxed. A lattice cluster expansion proposed most of them, by importance sampling, but every energy is the potential's own. In 32 the atoms left the framework as they relaxed.

At 900 K, kT = 0.07756 eV. For F2, the 10 largest terms g exp(−ΔE/kT), with ΔE in eV for the cell of 52 atoms above its lowest ordering, and g the number of arrangements that an ordering stands for:
6.484 × exp(−0.1270/0.07756) = 1.261
1 × exp(−0.0000/0.07756) = 1
6.465e+04 × exp(−0.9134/0.07756) = 0.4961
2 × exp(−0.1094/0.07756) = 0.4879
2 × exp(−0.1361/0.07756) = 0.3459
162.3 × exp(−0.4842/0.07756) = 0.3155
3.919 × exp(−0.2061/0.07756) = 0.2749
36.57 × exp(−0.3821/0.07756) = 0.2651
2 × exp(−0.1636/0.07756) = 0.2426
16.13 × exp(−0.3593/0.07756) = 0.1569
The other 406 orderings add 1.129.
Z = 5.975, so F = −kT ln Z = -0.1386 eV for the cell, or -2.67 meV/atom. The mean ΔE is 0.2654 eV, so S = ln Z + ⟨ΔE⟩/kT = 1.788 + 3.422 = 5.209 k for the cell, against ln 323261568630 = 26.502 k for a random arrangement.

The lowest ordering of F2:
P1; a 8.425, b 8.441, c 24.237, α 85.1, β 80.1, γ 60.2
Ca 0.709 0.715 0.022
Ca 0.704 0.215 0.019
Ca 0.204 0.220 0.022
Ca 0.202 0.714 0.021
Sm 0.584 0.881 0.582
Sm 0.391 0.049 0.318
Sm 0.804 0.884 0.154
Sm 0.601 0.046 0.890
Sm 0.339 0.049 0.420
Sm 0.528 0.370 0.731
Sm 0.891 0.048 0.318
Sm 0.304 0.881 0.153
Sm 0.119 0.045 0.892
Sm 0.843 0.050 0.419
Sm 0.096 0.378 0.584
Sm 0.891 0.550 0.318
Sm 0.307 0.382 0.154
Sm 0.099 0.546 0.890
Sm 0.839 0.548 0.420
Sm 0.002 0.889 0.732
Sm 0.390 0.548 0.317
Sm 0.803 0.381 0.153
Sm 0.598 0.561 0.892
Sm 0.341 0.551 0.419
Po 0.598 0.216 0.234
Po 0.313 0.218 0.810
Po 0.219 0.046 0.656
Po 0.467 0.217 0.505
Po 0.598 0.716 0.234
Po 0.311 0.715 0.807
Po 0.720 0.051 0.654
Po 0.462 0.716 0.505
Po 0.098 0.716 0.234
Po 0.808 0.719 0.810
Po 0.722 0.550 0.654
Po 0.964 0.716 0.506
Po 0.098 0.215 0.234
Po 0.816 0.220 0.812
Po 0.221 0.553 0.661
Po 0.965 0.217 0.505
P 0.411 0.882 0.949
P 0.500 0.049 0.098
P 0.699 0.882 0.370
P 0.407 0.384 0.945
P 0.500 0.548 0.097
P 0.199 0.882 0.368
P 0.909 0.381 0.946
P 0.000 0.548 0.098
P 0.198 0.382 0.369
P 0.913 0.881 0.945
P 0.999 0.049 0.097
P 0.699 0.382 0.369
Ca has 6 P at 3.00–3.07 Å; Sm has 6 Po/P at 2.71–3.21 Å.
Volume 28.34 Å³/atom. Energy +5.7 meV/atom.

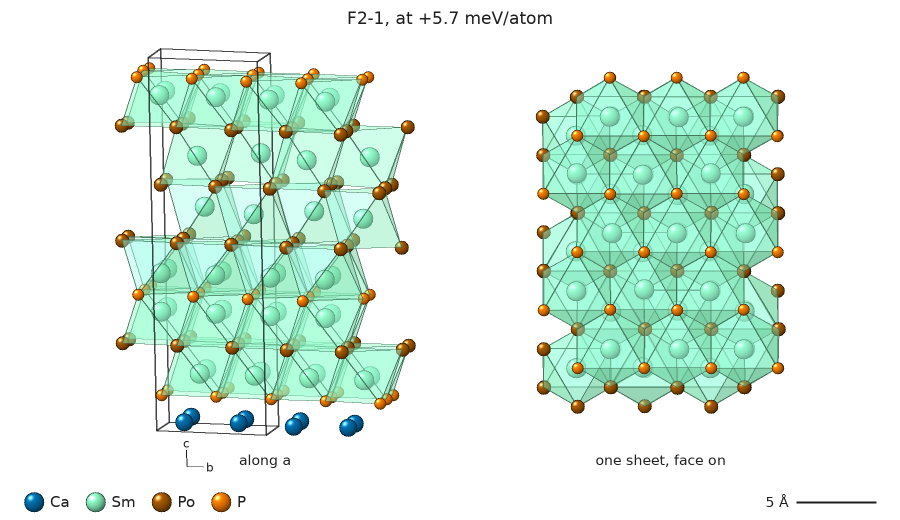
F2-1, at +5.7 meV/atom, seen along a (left) and as one sheet, face on (right), with its conventional cell outlined. Polyhedra are drawn round Sm, and the bonds of Ca are left out.

The special quasirandom structure of F2, relaxed:
P1; a 8.553, b 8.563, c 23.910, α 95.3, β 94.6, γ 119.9
Ca 0.659 0.614 0.134
Ca 0.946 0.534 0.284
Ca 0.190 0.308 0.843
Ca 0.965 0.396 0.708
Sm 0.386 0.700 0.980
Sm 0.439 0.594 0.401
Sm 0.439 0.405 0.712
Sm 0.678 0.787 0.852
Sm 0.379 0.344 0.544
Sm 0.925 0.709 0.960
Sm 0.952 0.925 0.714
Sm 0.170 0.094 0.122
Sm 0.853 0.820 0.538
Sm 0.394 0.202 0.980
Sm 0.491 0.049 0.393
Sm 0.473 0.903 0.724
Sm 0.688 0.302 0.841
Sm 0.656 0.118 0.127
Sm 0.385 0.815 0.547
Sm 0.931 0.209 0.973
Sm 0.892 0.061 0.280
Sm 0.190 0.803 0.839
Sm 0.148 0.604 0.139
Sm 0.885 0.305 0.533
Po 0.283 0.415 0.057
Po 0.819 0.606 0.776
Po 0.516 0.300 0.204
Po 0.261 0.201 0.346
Po 0.587 0.702 0.631
Po 0.675 0.448 0.470
Po 0.796 0.422 0.048
Po 0.757 0.729 0.339
Po 0.082 0.185 0.623
Po 0.546 0.008 0.911
Po 0.518 0.827 0.206
Po 0.581 0.196 0.625
Po 0.787 0.900 0.047
Po 0.040 0.840 0.206
Po 0.081 0.701 0.626
Po 0.187 0.961 0.480
P 0.549 0.492 0.913
P 0.320 0.602 0.775
P 0.053 0.503 0.908
P 0.998 0.292 0.187
P 0.203 0.475 0.492
P 0.285 0.904 0.052
P 0.819 0.104 0.776
P 0.324 0.734 0.328
P 0.659 0.947 0.486
P 0.319 0.105 0.772
P 0.062 0.011 0.908
P 0.710 0.207 0.321
Ca has 6 Po/P at 2.79–3.47 Å; Sm has 5 or 6 Po/P at 2.59–3.45 Å (uncounted ones from 3.28).
Volume 28.76 Å³/atom. Energy +142.9 meV/atom.

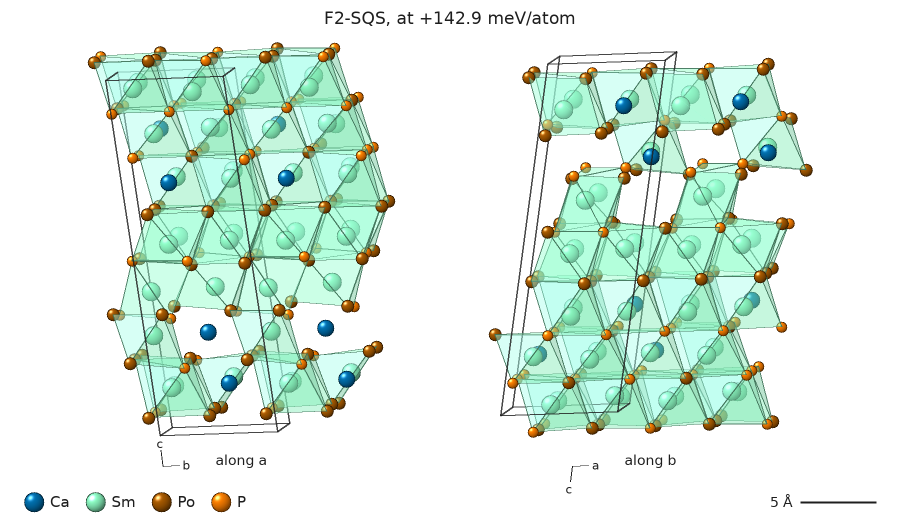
F2-SQS, at +142.9 meV/atom, seen along a (left) and along b (right), with its conventional cell outlined. Polyhedra are drawn round Sm, and the bonds of Ca are left out.

## Framework F3

Framework F3 was taken from state S12. In its cell of 52 atoms, P and Po share sites and Ca and Sm share sites, which gives 323261568630 arrangements. With the shared sites taken as alike it has space group P1, and 1 symmetry operations map the cell on itself. 471 distinct ones were relaxed. A lattice cluster expansion proposed most of them, by importance sampling, but every energy is the potential's own. In 60 the atoms left the framework as they relaxed.

At 300 K, kT = 0.02585 eV. For F3, the 10 largest terms g exp(−ΔE/kT), with ΔE in eV for the cell of 52 atoms above its lowest ordering, and g the number of arrangements that an ordering stands for:
1 × exp(−0.0000/0.02585) = 1
2.326 × exp(−0.1838/0.02585) = 0.001903
1.808 × exp(−0.1953/0.02585) = 0.0009483
1.737 × exp(−0.2374/0.02585) = 0.0001783
3.849 × exp(−0.2840/0.02585) = 6.529e-05
3.732 × exp(−0.2969/0.02585) = 3.836e-05
1 × exp(−0.3333/0.02585) = 2.52e-06
1 × exp(−0.3820/0.02585) = 3.819e-07
2.101 × exp(−0.4020/0.02585) = 3.706e-07
1 × exp(−0.4042/0.02585) = 1.618e-07
The other 461 orderings add 3.449e-07.
Z = 1.003, so F = −kT ln Z = -0.0001 eV for the cell, or 0.00 meV/atom. The mean ΔE is 0.0006 eV, so S = ln Z + ⟨ΔE⟩/kT = 0.003 + 0.023 = 0.027 k for the cell, against ln 323261568630 = 26.502 k for a random arrangement.

At 900 K, kT = 0.07756 eV. For F3, the 10 largest terms g exp(−ΔE/kT), with ΔE in eV for the cell of 52 atoms above its lowest ordering, and g the number of arrangements that an ordering stands for:
1 × exp(−0.0000/0.07756) = 1
2.326 × exp(−0.1838/0.07756) = 0.2175
1.808 × exp(−0.1953/0.07756) = 0.1458
3.849 × exp(−0.2840/0.07756) = 0.0989
1.737 × exp(−0.2374/0.07756) = 0.08133
3.732 × exp(−0.2969/0.07756) = 0.08114
266.8 × exp(−0.6568/0.07756) = 0.05603
17.66 × exp(−0.5386/0.07756) = 0.01703
1 × exp(−0.3333/0.07756) = 0.01361
2.101 × exp(−0.4020/0.07756) = 0.01178
The other 461 orderings add 0.06724.
Z = 1.79, so F = −kT ln Z = -0.0452 eV for the cell, or -0.87 meV/atom. The mean ΔE is 0.1317 eV, so S = ln Z + ⟨ΔE⟩/kT = 0.582 + 1.699 = 2.281 k for the cell, against ln 323261568630 = 26.502 k for a random arrangement.

For F3 against temperature: the mean energy and the free energy of the arrangements (meV/atom above the lowest state, without vibrations), their entropy and heat capacity (k per atom), the lowest ordering's share, and the Warren–Cowley parameters of nearest shared sites (P-Ca, P-Sm, Ca-Sm, Ca-Po, Sm-Po), which are negative where unlike neighbours are commoner than by chance. Where the atoms' sizes differ much, that shell can miss the longer bonds, and since the parameters are normalised by the overall composition they can then pass their usual bounds. An ordering's symmetry copies count as arrangements here. A random arrangement's entropy is 0.510 k per atom.
100 K: E +6.9, F +6.9, S 0.000, C 0.000, lowest 100%, α -1.73 0.00 1.00 1.00 0.06
200 K: E +6.9, F +6.9, S 0.000, C 0.000, lowest 100%, α -1.73 0.00 1.00 1.00 0.06
300 K: E +6.9, F +6.8, S 0.001, C 0.003, lowest 100%, α -1.73 0.00 1.00 1.00 0.06
450 K: E +7.0, F +6.8, S 0.005, C 0.021, lowest 96%, α -1.72 0.00 1.00 0.99 0.06; 3.9% rests on samples worth 3 independent ones
600 K: E +7.4, F +6.7, S 0.014, C 0.046, lowest 86%, α -1.68 -0.01 1.00 0.96 0.07; 13% rests on samples worth 4 independent ones
750 K: E +8.2, F +6.4, S 0.027, C 0.074, lowest 72%, α -1.63 -0.02 1.00 0.93 0.07; 27% rests on samples worth 4 independent ones
900 K: E +9.4, F +6.0, S 0.044, C 0.111, lowest 56%, α -1.57 -0.03 1.00 0.88 0.08; 42% rests on samples worth 6 independent ones
1050 K: E +11.1, F +5.3, S 0.064, C 0.155, lowest 41%, α -1.49 -0.04 1.00 0.82 0.09; 56% rests on samples worth 8 independent ones
1200 K: E +13.4, F +4.3, S 0.088, C 0.194, lowest 28%, α -1.42 -0.05 1.00 0.77 0.09; 68% rests on samples worth 10 independent ones
1500 K: E +19.8, F +1.4, S 0.142, C 0.327, lowest 11%, α -1.27 -0.06 1.00 0.66 0.11; 85% rests on samples worth 13 independent ones
1800 K: E +31.5, F -3.3, S 0.224, C 0.563, lowest 3.3%, α -1.07 -0.09 1.00 0.51 0.12; 94% rests on samples worth 26 independent ones

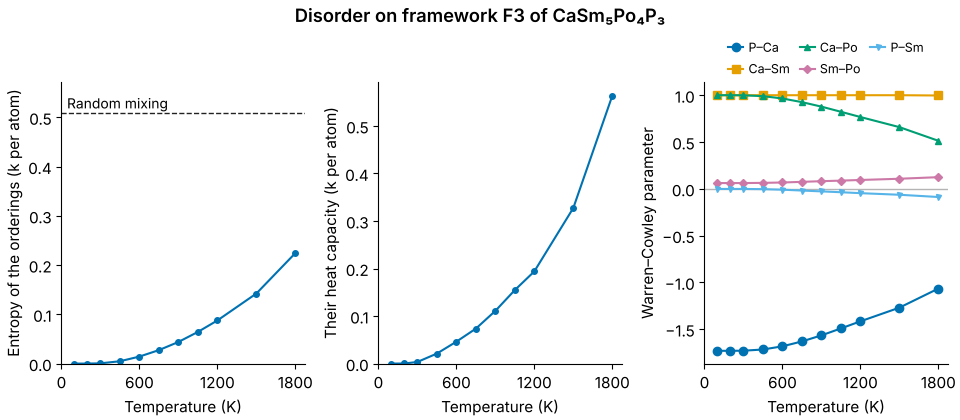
The orderings of framework F3 in equilibrium, without vibrations. Their entropy is 0.001 k per atom at 300 K and 0.044 at 900 K, against 0.510 for random mixing. A negative Warren–Cowley parameter means that unlike neighbours are commoner than by chance.

The lowest ordering of F3:
P1; a 7.246, b 8.210, c 24.873, α 99.5, β 98.1, γ 90.1
Ca 0.636 0.031 0.568
Ca 0.124 0.780 0.565
Ca 0.635 0.530 0.568
Ca 0.125 0.280 0.565
Sm 0.036 0.744 0.988
Sm 0.650 0.240 0.987
Sm 0.240 0.965 0.436
Sm 0.517 0.846 0.697
Sm 0.253 0.083 0.172
Sm 0.494 0.685 0.873
Sm 0.816 0.376 0.270
Sm 0.726 0.215 0.434
Sm 0.039 0.596 0.698
Sm 0.769 0.326 0.169
Sm 0.040 0.243 0.989
Sm 0.305 0.634 0.270
Sm 0.239 0.463 0.436
Sm 0.517 0.346 0.697
Sm 0.252 0.581 0.170
Sm 0.479 0.183 0.868
Sm 0.812 0.887 0.269
Sm 0.716 0.716 0.434
Sm 0.043 0.097 0.699
Sm 0.758 0.837 0.168
Po 0.023 0.172 0.353
Po 0.730 0.134 0.772
Po 0.331 0.975 0.954
Po 0.885 0.037 0.075
Po 0.516 0.416 0.350
Po 0.251 0.889 0.786
Po 0.809 0.954 0.907
Po 0.390 0.291 0.088
Po 0.021 0.674 0.355
Po 0.730 0.634 0.772
Po 0.331 0.475 0.955
Po 0.884 0.533 0.076
Po 0.515 0.930 0.350
Po 0.250 0.392 0.787
Po 0.808 0.450 0.908
Po 0.377 0.795 0.090
P 0.839 0.819 0.644
P 0.430 0.243 0.492
P 0.123 0.350 0.221
P 0.329 0.567 0.639
P 0.924 0.493 0.488
P 0.606 0.108 0.221
P 0.838 0.318 0.643
P 0.428 0.743 0.492
P 0.116 0.862 0.220
P 0.329 0.067 0.639
P 0.925 0.993 0.489
P 0.618 0.606 0.220
Ca has 6 P at 2.98–3.05 Å; Sm has 6 or 7 Po/P at 2.59–3.34 Å.
Volume 27.78 Å³/atom. Energy +6.9 meV/atom.

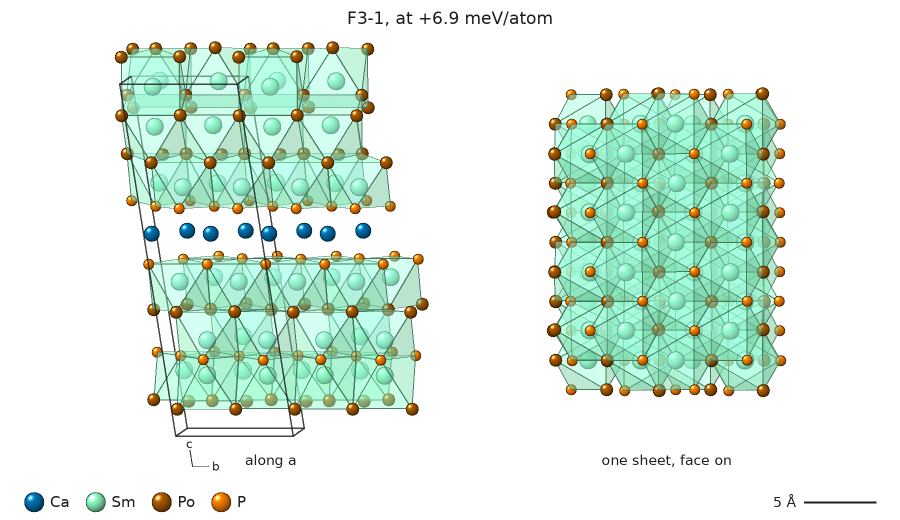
F3-1, at +6.9 meV/atom, seen along a (left) and as one sheet, face on (right), with its conventional cell outlined. Polyhedra are drawn round Sm, and the bonds of Ca are left out.

The special quasirandom structure of F3, relaxed:
P1; a 7.403, b 8.297, c 24.678, α 97.9, β 98.5, γ 90.5
Ca 0.436 0.764 0.573
Ca 0.905 0.752 0.991
Ca 0.645 0.593 0.713
Ca 0.428 0.360 0.118
Sm 0.949 0.550 0.571
Sm 0.885 0.219 0.985
Sm 0.400 0.752 0.989
Sm 0.161 0.454 0.432
Sm 0.142 0.802 0.704
Sm 0.906 0.077 0.145
Sm 0.376 0.171 0.875
Sm 0.478 0.902 0.289
Sm 0.739 0.212 0.420
Sm 0.657 0.088 0.718
Sm 0.391 0.841 0.139
Sm 0.930 0.005 0.564
Sm 0.992 0.704 0.285
Sm 0.160 0.985 0.434
Sm 0.192 0.351 0.717
Sm 0.933 0.596 0.132
Sm 0.389 0.292 0.568
Sm 0.369 0.720 0.889
Sm 0.505 0.421 0.296
Sm 0.736 0.724 0.429
Po 0.334 0.187 0.357
Po 0.025 0.615 0.788
Po 0.188 0.057 0.065
Po 0.291 0.050 0.641
Po 0.559 0.007 0.497
Po 0.502 0.871 0.791
Po 0.084 0.956 0.912
Po 0.606 0.135 0.217
Po 0.799 0.303 0.639
Po 0.333 0.693 0.366
Po 0.035 0.108 0.778
Po 0.631 0.466 0.933
Po 0.138 0.396 0.215
Po 0.576 0.489 0.495
Po 0.136 0.438 0.926
Po 0.633 0.632 0.213
P 0.798 0.811 0.640
P 0.049 0.249 0.503
P 0.606 0.969 0.948
P 0.125 0.878 0.212
P 0.829 0.926 0.358
P 0.702 0.813 0.085
P 0.081 0.746 0.501
P 0.206 0.604 0.072
P 0.294 0.551 0.638
P 0.840 0.465 0.361
P 0.514 0.331 0.770
P 0.769 0.310 0.085
Ca has 6 or 7 Po/P at 2.79–3.46 Å; Sm has 6 or 7 Po/P at 2.56–3.45 Å (uncounted ones from 3.36).
Volume 28.54 Å³/atom. Energy +113.5 meV/atom.

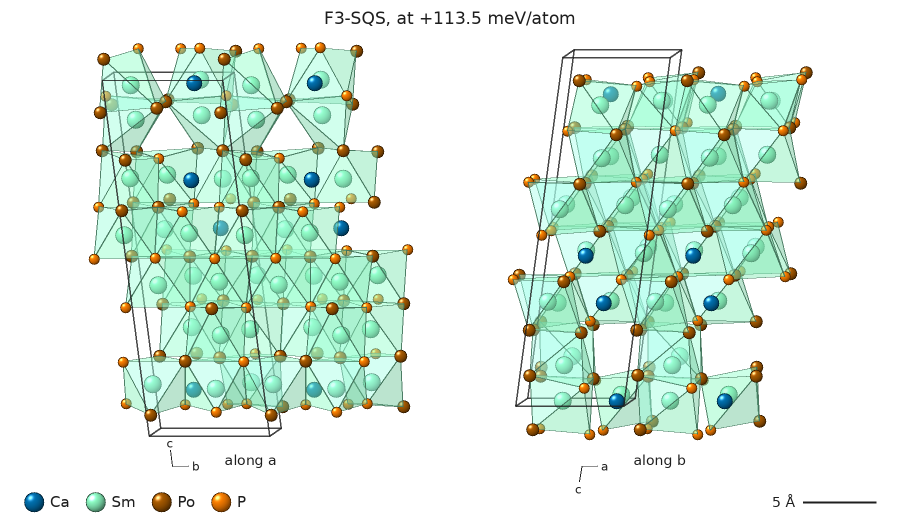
F3-SQS, at +113.5 meV/atom, seen along a (left) and along b (right), with its conventional cell outlined. Polyhedra are drawn round Sm, and the bonds of Ca are left out.

## Competing phases

99 phases of these elements were relaxed in the same potential. They are known or predicted structures, some with an element swapped. The lowest mixture of them with the composition CaSm5Po4P3, by shares of the atoms, with formation energies in eV per atom:
0.3846 of Sm2Po3 (Pm), -0.9911
0.1538 of CaPo (Fm-3m), -1.6173
The mixture's formation energy is -1.1240 and that of the lowest state of CaSm5Po4P3 is -1.1271 eV per atom, so the crystal lies 3.1 meV/atom below the mixture at 0 K, without zero-point energy. A competing phase that the list lacks would raise that height.

Other phases, with the space group that each started in, its formation energy in eV per atom and its height in meV per atom above that mixture's plane, which isn't unique, as the mixture has fewer phases than elements:
SmPo (Fm-3m) -1.115, 0
Sm4Po3P (Cmmm) -1.076, +28
Sm3Po2P (C2/m) -1.069, +31
Sm4PoP3 (P63/mmc) -1.046, +35
Sm3PoP2 (P-3m1) -1.047, +38
CaPo (P63/mmc) -1.578, +39
Sm2PoP (R-3m) -1.045, +47
Sm2Po3 (Fddd) -0.941, +50
CaSm2Po4 (P2/m) -1.102, +68
SmPo (P63/mmc) -1.040, +75
CaSm2Po4 (I-42d) -1.087, +83
SmPoP (Pnma) -0.794, +84
Sm5Po7 (C2/m) -0.927, +85
CaSm2Po4 (Pnma) -1.085, +86
Sm5Po6 (C2/m) -0.972, +86
Ca2Sm3Po6 (C2/m) -1.153, +88
Sm2Po3 (I-42d) -0.881, +111
SmPo2 (Cmce) -0.792, +117
SmPo2 (Pma2) -0.790, +118
SmPo2 (Pba2) -0.790, +118
SmPo2 (P4bm) -0.790, +118
Sm2Po5 (Cmcm) -0.716, +133
SmPo (P-6m2) -0.980, +135
SmPoP (Pnma) -0.737, +141
Sm3Po4 (I-43d) -0.879, +147
SmPo3 (Cmcm) -0.658, +148
SmPo (P63/mmc) -0.957, +158
Sm3Po7 (Immm) -0.662, +206
Ca11Po10 (I4/mmm) -1.449, +222
Ca5P8 (C2/m) -1.076, +227
CaP3 (P-1) -0.743, +246
CaP3 (C2/m) -0.743, +246
CaP3 (C2/m) -0.733, +256
CaP2 (P21/c) -0.904, +280
CaP4 (P21/c) -0.591, +282
Ca3P4 (Fdd2) -1.112, +294
Sm3Po2 (Pnma) -0.939, +300
Ca2P3 (P2/c) -1.039, +300
CaP (P-62m) -1.265, +307
Ca3SmP3 (P213) -1.286, +309
CaP7 (P21/c) -0.382, +316
Ca3P14 (P21/c) -0.491, +327
CaP5 (P21) -0.463, +332
CaP5 (P21/m) -0.450, +345
CaP15 (P-1) -0.205, +347
CaP8 (P-1) -0.297, +368
Ca11P10 (I4/mmm) -1.257, +371
Ca5P4 (Pnma) -1.327, +375
Ca5P4 (Cmce) -1.326, +376
CaP10 (Cmc21) -0.234, +384
Sm5Po3 (Pnma) -0.879, +391
Ca4P3 (Pbam) -1.336, +403
P (P2/c) 0.000, +406
P (P-1) 0.004, +410
P (Cmce) 0.008, +414
Sm5Po3 (P63/mcm) -0.822, +448
P (Pmna) 0.044, +450
Ca3P2 (C2/m) -1.323, +483
Ca3P2 (I-42d) -1.317, +489
Po (P3221) 0.000, +496
Po (Pm-3m) 0.012, +508
Po (C2/m) 0.013, +508
Po (R-3m) 0.013, +508
Ca3P2 (Ia-3) -1.294, +511
Ca8P5 (Amm2) -1.277, +565
Ca5P3 (P63/mcm) -1.258, +606
Ca5P3 (Pnma) -1.238, +626
Ca2P (I4/mmm) -1.053, +908
Sm7Po2 (Pnma) -0.459, +1000
Sm7Po (Cmcm) -0.131, +1448
Sm8Po (P-62m) -0.055, +1542
Sm (P63/mmc) 0.000, +1734
Sm (R-3m) 0.113, +1847
CaSm11 (P6/mmm) 0.097, +1915
Sm (P63/mmc) 0.187, +1921
CaSm8 (P-31m) 0.173, +2019
CaSm4 (R-3m) 0.101, +2036
CaSm5 (P4/mmm) 0.188, +2090
CaSm2 (I4/mmm) 0.274, +2343
Ca3Sm4 (I4/mmm) 0.261, +2426
Ca3Sm2 (R-3m) 0.118, +2456
CaSm (P4/nmm) 0.246, +2482
Sm (Fm-3m) 1.002, +2737
Ca (Fm-3m) 0.000, +2739
Ca (P63/mmc) 0.001, +2740
Ca (Im-3m) 0.002, +2741
Ca (P63/mmc) 0.002, +2741
Ca8Sm (I4/mmm) 0.214, +2841

## The polymorphs against temperature

A polymorph is one ordered structure, or one framework with all its orderings, and states of nearly the same structure count as one. Its free energy is its static energy, with the free energy of its own orderings if it has any, plus harmonic vibrations, which for a framework are interpolated between those of up to three orderings. The symmetry copies of a framework's lowest ordering don't count as entropy in it, though some may remain where its symmetry wasn't found. Polymorphs don't mix: at each temperature the crystal takes the one of lowest free energy. The harmonic estimate flatters floppy frameworks, above all when hot, and knows nothing of melting. Orderings are worked out for only a few frameworks at most, so any other polymorph has no entropy of mixing, and its free energy is an upper bound.

The polymorphs in order of free energy at 300 K, with the space group (at a tolerance of its own, so it can differ from the other tables') and the volume in Å³/atom of the lowest state, and the energy in meV per atom above the products: static, and then the free energy at 100, 300, 600 and 900 K:
S1, P1, 27.94: -3.1; +3.0, +4.8, +8.0, +11.3 (orderings of one framework, which takes in F1)
F2, P1, 28.34: +2.6; +7.1, +6.5, +8.4, +10.2 (orderings of one framework)
S31, P1, 28.70: +6.5; +11.4, +11.2, +11.4, +11.7
F3, P1, 27.78: +3.8; +9.8, +11.4, +14.3, +16.6 (orderings of one framework)
S58, P1, 29.16: +9.0; +13.5, +12.6, +11.6, +10.6
S46, P1, 29.34: +7.6; +12.7, +12.9, +13.5, +14.3
S35, P1, 28.80: +6.9; +12.8, +14.3, +17.1, +20.0
S68, P1, 28.91: +10.9; +15.5, +14.8, +14.3, +13.8
S90, P1, 28.94: +13.2; +17.3, +15.6, +13.5, +11.4 (soft modes, so its free energy is rough)
S82, P1, 28.90: +11.9; +16.9, +17.0, +17.5, +18.1
S74, P1, 28.96: +11.4; +16.6, +17.0, +18.0, +19.1
S98, P1, 28.64: +13.8; +18.4, +17.7, +17.1, +16.6
S83, P1, 28.51: +11.9; +17.2, +17.7, +19.0, +20.3
S70, P1, 28.98: +11.2; +16.8, +18.0, +20.3, +22.6
S89, P1, 28.57: +12.9; +18.0, +18.2, +19.0, +19.8
S192, P1, 28.37: +24.5; +30.2, +31.8, +34.6, +37.4
S903, P1, 27.73: +73.0; +71.7, +61.5, +45.9, +30.3 (soft modes, so its free energy is rough)

Would CaSm5Po4P3 split into other compounds? At each temperature in K, its lowest polymorph, that polymorph's free energy in meV per atom above the products', so that it splits where this is positive, and the reaction:

The products are the lowest mixture of the competing phases at each temperature, as ordered harmonic solids or ideal gases at 1 bar. There are no liquids, so a temperature at which a gas appears is rough. They form no solid solutions, which flatters a hot crystal. Nothing here says how fast it would split. Among the products at 0 K, Sm2Po3 and CaPo came from a known structure with an element swapped.
For the free energies it was relaxed further, and fell by 9.1 meV/atom. Against that form the lowest state's static height is +1.1 meV/atom, not −3.1. Part of that fall is PET-MAD's dependence on how the cell is turned. Averaged over 100 orientations (123 s on 4 CPUs, with other cells) it is 6.1 ± 0.3 meV/atom, which would make the height −3.1 + 0.46 × 6.1 = −0.3, and lower the free energies' heights here by 0.46 × (9.1 − 6.1) = 1.4.

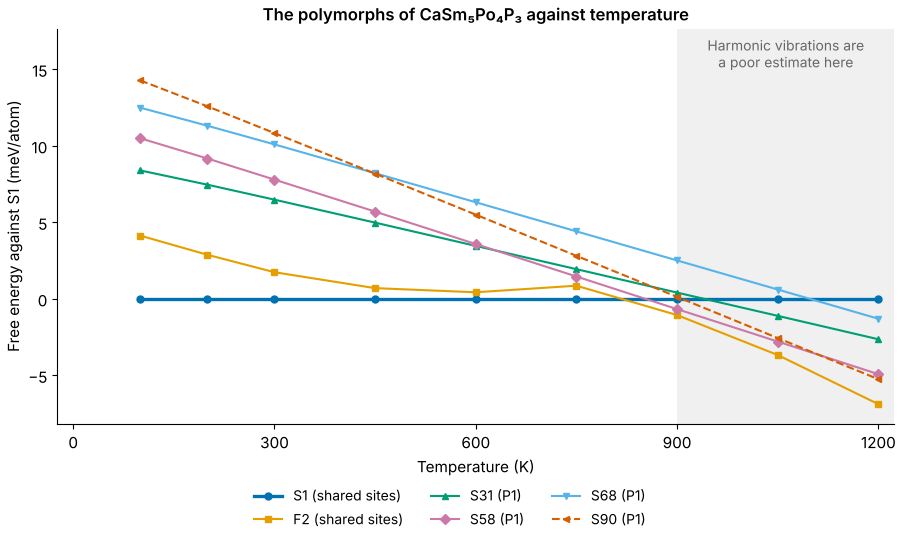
The free energies of the 6 polymorphs that come nearest to the lowest at some temperature up to 900 K, each with harmonic vibrations and any orderings of its own. The lowest is S1 from 100 to 750 K and F2 at 900 K. The next is F2 at 300 K, 1.7 meV/atom higher, and S58 at 900 K, 0.4 meV/atom higher. Dashed lines are rough: S90 owes much to soft modes, where the harmonic estimate is poor.

